# Powder patterns and thermal motion: RbCu2BO3, polymorph S3

DFT here is VASP in r²SCAN+rVV10.

The nominal charges in RbCu2BO3 are Rb +1, Cu +1, B +3 and O -2.

The phonons here are calculated in the learned interatomic potential that was used for the structure search.

A powder pattern is how a laboratory would recognise the phase. The lines' places follow from the cell by Bragg's law, λ = 2d sin θ, and their strengths from the structure factor F = Σ f·exp(−2π² g·U·g)·exp(2πi g·r), summed over the atoms. Here g is the reciprocal vector of length 1/d, r an atom's place, U its tensor of mean square displacements, and f its scattering strength. For X-rays f starts at the atomic number and falls with sin θ/λ, and for neutrons it's a fixed length, which doesn't grow with the atomic number. Both come from standard tables for neutral, natural atoms. The wavelength is set to λ = 1.5406 Å (copper Kα₁) throughout.

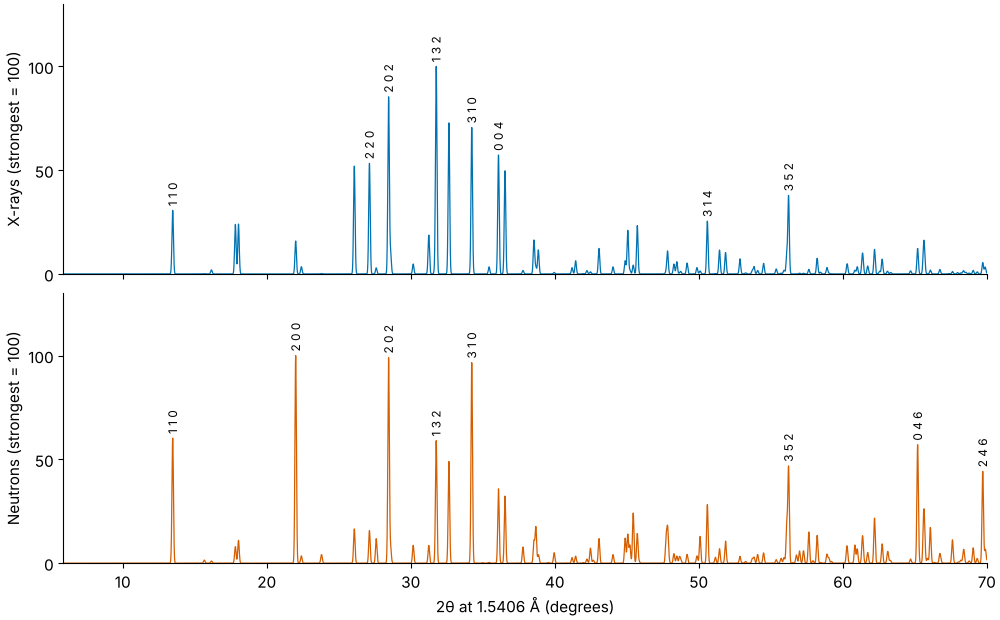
The calculated powder pattern of S3, for X-rays (top) and neutrons (bottom). Lines are given a full width of 0.12°, and some strong peaks are labelled, in the conventional cell of S3, by the reflection that adds the most at their top.

## Polymorph S3

DFT's static cell, in C222_1, has a = 7.971, b = 11.324 and c = 9.943 Å, with α = 90.0°, β = 90.0° and γ = 90.0°. The thermal strain comes from the learned potential's phonons in twelve strained cells. To first order it is the elastic compliance times Σ E·γ/V, where E is a mode's energy with its zero-point part, γ its Grüneisen tensor and V the volume. At 300 K that gives 1.25%, −0.19% and 0.03% along a, b and c. The cell then has a = 8.071, b = 11.303 and c = 9.946 Å, with α = 90.0°, β = 90.0° and γ = 90.0°, which is 1.1% larger in volume. The fractional coordinates are left as DFT's.

### Thermal motion

An atom of mass m has U = Σ E·e·e*/(m·ω²), averaged over the mesh's wave vectors and summed over the branches, where E is a mode's energy with its zero-point part and e the atom's part of its eigenvector. These come from the learned potential's harmonic phonons, on a mesh of 10×10×6. A finite mesh misses a little of the longest waves' motion. At 300 K the distinct sites have the following, in Å², with B = 8π²U for the mean.

| Element and Wyckoff letter | x | y | z | Least U | Middle | Greatest | Mean U | B |
| --- | --- | --- | --- | --- | --- | --- | --- | --- |
| B c | 0.7112 | 0.8695 | 0.2561 | 0.0089 | 0.0099 | 0.0278 | 0.0155 | 1.23 |
| O c | 0.2465 | 0.2310 | 0.6885 | 0.0086 | 0.0144 | 0.0405 | 0.0211 | 1.67 |
| O c | 0.3062 | 0.9730 | 0.3204 | 0.0090 | 0.0119 | 0.0779 | 0.0329 | 2.60 |
| O c | 0.3094 | 0.1274 | 0.8914 | 0.0096 | 0.0136 | 0.0397 | 0.0209 | 1.65 |
| Cu a | 0.3293 | 0.0000 | 0.5000 | 0.0093 | 0.0125 | 0.0485 | 0.0234 | 1.85 |
| Cu a | 0.3331 | 0.0000 | 0.0000 | 0.0099 | 0.0139 | 0.0335 | 0.0191 | 1.51 |
| Cu c | 0.7033 | 0.1222 | 0.2495 | 0.0088 | 0.0143 | 0.0406 | 0.0213 | 1.68 |
| Rb c | 0.4980 | 0.3043 | 0.5030 | 0.0209 | 0.0250 | 0.0409 | 0.0289 | 2.28 |

| T (K) | Mean U of B | Mean U of O | Mean U of Cu | Mean U of Rb |
| --- | --- | --- | --- | --- |
| 0 | 0.0033 | 0.0046 | 0.0027 | 0.0032 |
| 100 | 0.0065 | 0.0097 | 0.0076 | 0.0100 |
| 200 | 0.0109 | 0.0172 | 0.0143 | 0.0194 |
| 300 | 0.0155 | 0.0250 | 0.0213 | 0.0289 |
| 400 | 0.0202 | 0.0329 | 0.0282 | 0.0385 |
| 600 | 0.0297 | 0.0489 | 0.0422 | 0.0576 |
| 900 | 0.0440 | 0.0730 | 0.0633 | 0.0863 |

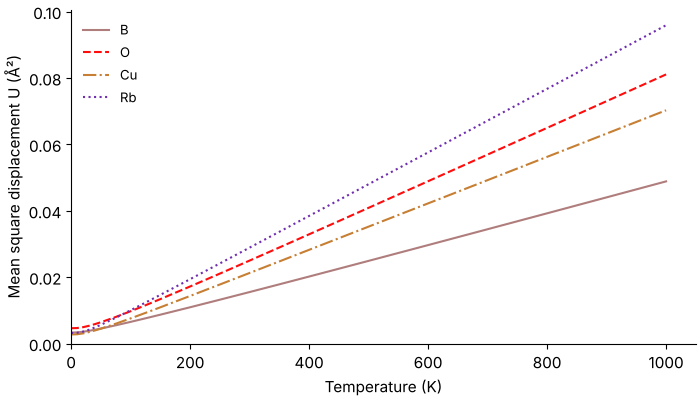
The harmonic mean square displacement along one direction in S3, averaged over directions and over each element's atoms. What remains at 0 K is zero-point motion.

### The strongest X-ray line, worked through

For 1 3 2, d = 2.8146 Å, so 2θ = 31.77° and sin θ/λ = 0.1776 per Å. Each element's sum is over its atoms in the calculated cell of 28, and holds their phases and thermal factors.

| Element | f (electrons) | Sum, real part | Imaginary part |
| --- | --- | --- | --- |
| B | 2.95 | −0.726 | 0.182 |
| O | 6.00 | 0.964 | 3.530 |
| Cu | 24.35 | −2.627 | 0.023 |
| Rb | 30.41 | −3.153 | −0.004 |

Adding f times each sum gives |F| = 157.8 electrons. The line's strength is |F|² times the number of equivalent reflections, 8, times the Lorentz and polarisation factor (1 + cos²2θ)/(sin²θ·cos θ) = 23.9. Neutrons have the same form without the factor 1 + cos²2θ.

### Lines

From 2θ = 3.1° to 70°, 103 distinct reflections reach 1% of the strongest for X-rays or for neutrons. Reflections that overlap are listed apart.

| h k l | d (Å) | 2θ (°) | Equivalents | X-ray F (electrons) | X-ray strength (strongest = 100) | Neutron F (fm) | Neutron strength (strongest = 100) |
| --- | --- | --- | --- | --- | --- | --- | --- |
| 1 1 0 | 6.5680 | 13.47 | 4 | 50.6 | 30.6 | 28.7 | 60.3 |
| 0 2 0 | 5.6513 | 15.67 | 2 | 5.6 | 0.1 | 7.4 | 1.5 |
| 1 1 1 | 5.4809 | 16.16 | 8 | 10.9 | 2.0 | 3.2 | 1.0 |
| 0 0 2 | 4.9732 | 17.82 | 2 | 83.9 | 23.8 | 19.4 | 7.9 |
| 0 2 1 | 4.9136 | 18.04 | 4 | 60.4 | 24.0 | 16.4 | 11.0 |
| 2 0 0 | 4.0353 | 22.01 | 2 | 85.2 | 15.9 | 84.7 | 100.0 |
| 1 1 2 | 3.9649 | 22.41 | 8 | 20.4 | 3.5 | 8.1 | 3.5 |
| 0 2 2 | 3.7334 | 23.81 | 4 | 5.8 | 0.1 | 11.8 | 3.3 |
| 1 3 0 | 3.4139 | 26.08 | 4 | 130.3 | 51.9 | 28.7 | 16.5 |
| 2 2 0 | 3.2840 | 27.13 | 4 | 137.6 | 53.3 | 29.0 | 15.7 |
| 1 3 1 | 3.2290 | 27.60 | 8 | 23.3 | 2.9 | 18.1 | 11.8 |
| 2 0 2 | 3.1335 | 28.46 | 4 | 183.0 | 85.1 | 76.3 | 98.9 |
| 2 2 1 | 3.1184 | 28.60 | 8 | 44.7 | 10.1 | 14.6 | 7.2 |
| 1 1 3 | 2.9598 | 30.17 | 8 | 32.7 | 4.8 | 16.8 | 8.6 |
| 0 2 3 | 2.8597 | 31.25 | 4 | 94.9 | 18.7 | 24.4 | 8.5 |
| 1 3 2 | 2.8146 | 31.77 | 8 | 157.8 | 100.0 | 46.2 | 59.1 |
| 2 2 2 | 2.7404 | 32.65 | 8 | 138.6 | 72.7 | 43.2 | 49.0 |
| 3 1 0 | 2.6171 | 34.24 | 4 | 203.2 | 70.5 | 89.6 | 96.6 |
| 3 1 1 | 2.5309 | 35.44 | 8 | 32.9 | 3.4 | 4.1 | 0.4 |
| 0 0 4 | 2.4866 | 36.09 | 2 | 274.4 | 57.3 | 81.0 | 35.8 |
| 0 4 2 | 2.4568 | 36.55 | 4 | 183.2 | 49.7 | 55.0 | 32.3 |
| 1 3 3 | 2.3784 | 37.79 | 8 | 24.6 | 1.7 | 19.7 | 7.8 |
| 2 2 3 | 2.3332 | 38.56 | 8 | 78.6 | 16.3 | 23.3 | 10.5 |
| 1 1 4 | 2.3255 | 38.69 | 8 | 34.9 | 3.2 | 30.0 | 17.3 |
| 3 1 2 | 2.3160 | 38.85 | 8 | 60.8 | 9.5 | 9.6 | 1.7 |
| 2 4 0 | 2.3146 | 38.88 | 4 | 41.3 | 2.2 | 15.9 | 2.4 |
| 2 4 1 | 2.2544 | 39.96 | 8 | 17.3 | 0.7 | 16.7 | 5.1 |
| 3 3 0 | 2.1893 | 41.20 | 4 | 51.6 | 3.0 | 17.7 | 2.7 |
| 1 5 0 | 2.1767 | 41.45 | 4 | 75.3 | 6.3 | 19.8 | 3.3 |
| 3 3 1 | 2.1382 | 42.23 | 8 | 27.5 | 1.6 | 10.9 | 2.0 |
| 1 5 1 | 2.1264 | 42.48 | 8 | 22.0 | 1.0 | 21.1 | 7.2 |
| 2 0 4 | 2.1170 | 42.68 | 4 | 4.3 | 0.0 | 13.4 | 1.4 |
| 2 4 2 | 2.0985 | 43.07 | 8 | 77.3 | 12.3 | 27.3 | 11.9 |
| 3 1 3 | 2.0542 | 44.05 | 8 | 41.6 | 3.4 | 16.4 | 4.1 |
| 4 0 0 | 2.0176 | 44.89 | 2 | 116.4 | 6.3 | 57.1 | 12.0 |
| 1 3 4 | 2.0100 | 45.07 | 8 | 106.3 | 21.0 | 30.7 | 13.9 |
| 3 3 2 | 2.0038 | 45.22 | 8 | 31.2 | 1.8 | 24.2 | 8.5 |
| 1 5 2 | 1.9941 | 45.45 | 8 | 48.4 | 4.3 | 40.9 | 24.2 |
| 2 2 4 | 1.9824 | 45.73 | 8 | 113.8 | 23.3 | 31.6 | 14.3 |
| 1 1 5 | 1.9039 | 47.73 | 8 | 26.5 | 1.1 | 29.8 | 11.8 |
| 4 2 0 | 1.9002 | 47.83 | 4 | 115.6 | 10.8 | 47.0 | 14.7 |
| 2 4 3 | 1.8979 | 47.89 | 8 | 11.8 | 0.2 | 16.8 | 3.8 |
| 0 6 0 | 1.8838 | 48.27 | 2 | 109.5 | 4.8 | 37.4 | 4.6 |
| 0 2 5 | 1.8764 | 48.47 | 4 | 86.7 | 5.9 | 23.1 | 3.4 |
| 4 0 2 | 1.8696 | 48.66 | 4 | 19.2 | 0.3 | 21.3 | 2.9 |
| 4 2 1 | 1.8664 | 48.75 | 8 | 21.5 | 0.7 | 10.3 | 1.4 |
| 0 6 1 | 1.8509 | 49.19 | 4 | 83.0 | 5.2 | 25.8 | 4.2 |
| 3 3 3 | 1.8270 | 49.87 | 8 | 45.7 | 3.1 | 16.8 | 3.5 |
| 1 5 3 | 1.8196 | 50.09 | 8 | 31.4 | 1.4 | 32.4 | 12.9 |
| 3 1 4 | 1.8027 | 50.59 | 8 | 133.5 | 25.4 | 48.3 | 28.2 |
| 2 0 5 | 1.7843 | 51.15 | 4 | 18.2 | 0.2 | 21.9 | 2.8 |
| 4 2 2 | 1.7750 | 51.44 | 8 | 91.5 | 11.5 | 24.3 | 7.0 |
| 0 6 2 | 1.7616 | 51.86 | 4 | 123.8 | 10.3 | 42.8 | 10.6 |
| 3 5 0 | 1.7306 | 52.86 | 4 | 106.1 | 7.3 | 24.2 | 3.3 |
| 3 5 1 | 1.7050 | 53.72 | 8 | 35.0 | 1.5 | 13.9 | 2.1 |
| 2 2 5 | 1.7015 | 53.84 | 8 | 53.2 | 3.5 | 16.0 | 2.8 |
| 2 4 4 | 1.6942 | 54.09 | 8 | 36.9 | 1.7 | 19.6 | 4.2 |
| 2 6 1 | 1.6823 | 54.50 | 8 | 64.9 | 5.1 | 21.5 | 4.9 |
| 0 0 6 | 1.6577 | 55.38 | 2 | 91.2 | 2.4 | 25.4 | 1.7 |
| 4 2 3 | 1.6486 | 55.71 | 8 | 18.2 | 0.4 | 15.1 | 2.3 |
| 3 3 4 | 1.6432 | 55.91 | 8 | 35.2 | 1.4 | 15.1 | 2.3 |
| 0 6 3 | 1.6379 | 56.11 | 4 | 88.7 | 4.4 | 38.8 | 7.7 |
| 1 5 4 | 1.6379 | 56.11 | 8 | 60.5 | 4.1 | 31.7 | 10.3 |
| 3 5 2 | 1.6345 | 56.23 | 8 | 182.6 | 37.4 | 67.2 | 45.9 |
| 4 4 1 | 1.6201 | 56.78 | 8 | 10.1 | 0.1 | 19.8 | 3.9 |
| 2 6 2 | 1.6145 | 56.99 | 8 | 18.3 | 0.4 | 24.3 | 5.9 |
| 1 1 6 | 1.6073 | 57.27 | 8 | 17.5 | 0.3 | 24.6 | 6.0 |
| 5 1 0 | 1.5979 | 57.64 | 4 | 64.6 | 2.2 | 55.4 | 15.0 |
| 0 2 6 | 1.5907 | 57.93 | 4 | 11.1 | 0.1 | 15.4 | 1.2 |
| 3 1 5 | 1.5837 | 58.21 | 8 | 43.2 | 1.9 | 18.3 | 3.2 |
| 1 7 0 | 1.5833 | 58.22 | 4 | 104.7 | 5.7 | 46.2 | 10.3 |
| 4 0 4 | 1.5668 | 58.90 | 4 | 78.3 | 3.1 | 30.0 | 4.3 |
| 1 7 1 | 1.5636 | 59.03 | 8 | 20.4 | 0.4 | 16.3 | 2.5 |
| 3 5 3 | 1.5342 | 60.28 | 8 | 35.6 | 1.2 | 23.6 | 5.1 |
| 2 0 6 | 1.5334 | 60.31 | 4 | 90.3 | 3.9 | 28.8 | 3.8 |
| 5 1 2 | 1.5213 | 60.84 | 8 | 43.4 | 1.8 | 31.0 | 8.7 |
| 2 6 3 | 1.5176 | 61.00 | 8 | 61.0 | 3.5 | 27.7 | 6.9 |
| 4 2 4 | 1.5098 | 61.35 | 8 | 86.7 | 6.9 | 31.3 | 8.7 |
| 1 7 2 | 1.5087 | 61.41 | 8 | 67.9 | 4.2 | 24.7 | 5.4 |
| 0 6 4 | 1.5015 | 61.73 | 4 | 91.8 | 3.8 | 34.2 | 5.2 |
| 1 3 6 | 1.4912 | 62.20 | 8 | 115.1 | 11.9 | 49.9 | 21.7 |
| 5 3 0 | 1.4837 | 62.56 | 4 | 54.4 | 1.3 | 4.0 | 0.1 |
| 2 2 6 | 1.4799 | 62.73 | 8 | 89.9 | 7.1 | 32.9 | 9.3 |
| 3 3 5 | 1.4723 | 63.09 | 8 | 35.9 | 1.1 | 15.2 | 2.0 |
| 4 4 3 | 1.4714 | 63.13 | 8 | 17.5 | 0.3 | 21.9 | 4.1 |
| 5 1 3 | 1.4394 | 64.71 | 8 | 42.5 | 1.5 | 15.5 | 2.0 |
| 0 4 6 | 1.4298 | 65.19 | 4 | 173.4 | 12.1 | 116.7 | 55.5 |
| 1 7 3 | 1.4287 | 65.25 | 8 | 17.3 | 0.2 | 18.6 | 2.8 |
| 5 3 2 | 1.4218 | 65.61 | 8 | 124.0 | 12.2 | 49.2 | 19.5 |
| 3 5 4 | 1.4205 | 65.68 | 8 | 96.8 | 7.4 | 39.1 | 12.4 |
| 4 0 5 | 1.4166 | 65.88 | 4 | 12.0 | 0.1 | 24.1 | 2.3 |
| 0 8 0 | 1.4128 | 66.08 | 2 | 97.8 | 1.9 | 92.7 | 17.2 |
| 3 1 6 | 1.4004 | 66.74 | 8 | 52.8 | 2.1 | 24.0 | 4.5 |
| 3 7 0 | 1.3844 | 67.61 | 4 | 56.2 | 1.2 | 53.9 | 11.2 |
| 4 2 5 | 1.3740 | 68.20 | 8 | 26.1 | 0.5 | 13.6 | 1.4 |
| 3 7 1 | 1.3712 | 68.36 | 8 | 36.7 | 1.0 | 18.4 | 2.6 |
| 4 4 4 | 1.3702 | 68.41 | 8 | 34.2 | 0.9 | 25.6 | 5.0 |
| 4 6 1 | 1.3639 | 68.77 | 8 | 24.1 | 0.4 | 11.7 | 1.0 |
| 0 8 2 | 1.3591 | 69.05 | 4 | 68.8 | 1.7 | 44.3 | 7.4 |
| 5 3 3 | 1.3543 | 69.33 | 8 | 38.1 | 1.0 | 17.3 | 2.2 |
| 2 4 6 | 1.3477 | 69.72 | 8 | 88.3 | 5.5 | 77.1 | 44.2 |
| 6 0 0 | 1.3451 | 69.87 | 2 | 122.8 | 2.6 | 43.5 | 3.5 |
| 5 1 4 | 1.3443 | 69.92 | 8 | 36.6 | 0.9 | 23.1 | 4.0 |

## Limits

As a test, six supercells were drawn from the harmonic phonons' own distribution of displacements, with zero-point motion. This is the rms force that the harmonic constants miss in them, as a share of the whole, at the first of 100, 300 and 600 K where it passes 40%. The test's supercell is smaller than the phonons', and has harmonic constants of its own. A large share need not shift an element's mean frequency much.

| T (K) | All atoms of S3 | B | O | Cu | Rb |
| --- | --- | --- | --- | --- | --- |
| 600 | 44% | 32% | 51% | 37% | 51% |

Texture, absorption, anomalous scattering and diffuse scattering are left out. The peaks' angles have no error bar, since the learned potential's relaxed structure is too far from DFT's for their lines to be compared. Neutrons are strongly absorbed by natural B, and that absorption is left out. For these phonons DFT's structure of S3 was relaxed afresh in the learned potential, which changed it by 9.4% in volume and up to 0.71 Å in an atom's place. Only the thermal motion and expansion come from the result, which can differ from the search's structure too. With the force constants interpolated between the supercell's own wave vectors, S3 has imaginary modes down to 0.34i THz, which are left out of any sum that meets them. At q = (−1/13, 0, 3/13) in the conventional cell's reciprocal axes, interpolation gives 0.34i THz, and a supercell that holds that wave vector gives 0.34 THz. So that mode is an artefact of the interpolation. False softness tends to overstate the atoms' thermal motion, and makes other values that hang on the lowest modes less sure. In S3 44% of the rms force at 600 K isn't harmonic, so its values at that temperature and above are rough. No separate long-range electric term is added to the phonons, so the splitting of longitudinal from transverse optical modes is missing at Γ and rough near it.
